# Piezoelectricity, polarisation and second harmonics: K2NaCa6Ta6Tl2CuO24, polymorph S98

The nominal charges in K2NaCa6Ta6Tl2CuO24 are K +1, Na +1, Ca +2, Ta +5, Tl +1, Cu +1 and O -2.

## Strained cells

The point group 1 has no inversion centre, so a strain can polarise the crystal. The relaxed cell was strained in each of the six ways, in both senses, with the atoms held at their fractional places. Each cell gave its polarisation as a Berry phase, its stress and its forces, in r²SCAN+rVV10 in our DFT code, on a mesh of 5×4×4 k-points. Shears are engineering strains, and a positive stress is a tension. The phases are along the cell's three vectors, in cycles, and only their changes mean anything. For each cell our DFT code printed the axis, the mesh, and the electronic, ionic and total phases, and returned the stress in GPa, as xx, yy, zz, yz, xz and xy, and the forces in eV/Å:

```
strain xx +1%
b1 5×4×4 0.13693813 179.08495937 179.22189750
b2 5×4×4 0.92663240 154.78926762 155.71590002
b3 5×4×4 0.94776561 196.24363672 197.19140233
stress 3.0243 1.0113 1.0938 -0.0083 0.0604 -0.0245
O1 0.07847 0.04457 0.04956
O2 0.09671 -0.06899 0.01667
O3 0.09159 0.02419 -0.05747
O4 0.19362 0.16881 -0.04368
O5 -0.22117 -0.04035 0.10393
O6 -0.20043 0.10940 -0.02270
O7 0.17657 -0.02552 0.13862
O8 0.11507 -0.03878 -0.14236
O9 -0.22360 -0.08347 -0.10452
O10 -0.17730 -0.13253 0.05084
O11 -0.17721 0.09843 0.09900
O12 -0.17187 0.03161 -0.06332
O13 -0.09923 -0.03027 0.00392
O14 -0.07411 0.04459 0.03155
O15 -0.07476 0.01407 -0.03640
O16 0.10017 -0.04290 -0.01082
O17 0.06813 0.02908 -0.03033
O18 0.08517 -0.01750 0.03697
O19 0.21690 0.03361 -0.11868
O20 -0.07840 -0.03837 -0.06441
O21 -0.07753 0.06255 -0.00128
O22 0.18841 -0.09887 0.02056
O23 -0.12810 0.00457 0.06276
O24 0.22592 0.07396 0.07401
Na1 -0.00554 -0.01013 0.00798
K1 -0.00551 -0.00385 0.00200
K2 -0.00049 0.00856 0.01302
Ca1 0.00938 -0.01048 -0.00252
Ca2 -0.00912 0.00157 0.00023
Ca3 0.02375 -0.04330 -0.00260
Ca4 -0.02426 0.03621 0.01198
Ca5 0.02437 0.01774 -0.03286
Ca6 -0.03580 -0.00852 -0.02262
Cu1 0.06731 0.00453 0.01750
Ta1 -0.21192 0.01927 -0.04958
Ta2 0.18653 0.06789 0.02319
Ta3 0.25174 -0.01395 0.00085
Ta4 -0.19686 -0.03779 0.01986
Ta5 -0.21228 -0.09883 -0.00701
Ta6 0.20221 -0.03270 0.03540
Tl1 0.01486 -0.00861 -0.00248
Tl2 -0.01139 -0.00949 -0.00474

strain xx -1%
b1 5×4×4 0.13837087 179.08495937 179.22333024
b2 5×4×4 0.92213016 154.78926762 155.71139778
b3 5×4×4 0.94582346 196.24363672 197.18946018
stress -3.2170 -1.0790 -1.1649 0.0101 -0.0612 0.0258
O1 -0.08427 -0.04805 -0.04555
O2 -0.10288 0.06764 -0.02151
O3 -0.09728 -0.01753 0.05812
O4 -0.20083 -0.18257 0.04779
O5 0.23048 0.04221 -0.11280
O6 0.20862 -0.11766 0.02716
O7 -0.18338 0.02920 -0.15268
O8 -0.12781 0.04331 0.15035
O9 0.23157 0.08835 0.11267
O10 0.18523 0.14517 -0.05563
O11 0.18493 -0.10613 -0.10901
O12 0.18309 -0.03654 0.07302
O13 0.10556 0.03475 -0.00082
O14 0.08053 -0.04347 -0.04187
O15 0.07874 -0.02475 0.03677
O16 -0.10509 0.04040 0.01634
O17 -0.07208 -0.03266 0.02718
O18 -0.09001 0.02795 -0.03740
O19 -0.22371 -0.03653 0.12725
O20 0.08367 0.04281 0.06142
O21 0.08251 -0.06254 0.00553
O22 -0.19557 0.10709 -0.02276
O23 0.13687 -0.01060 -0.06421
O24 -0.23560 -0.07873 -0.07968
Na1 0.00639 0.01127 -0.00806
K1 0.00568 0.00451 -0.00212
K2 -0.00005 -0.00858 -0.01472
Ca1 -0.00809 0.00931 0.00235
Ca2 0.00816 -0.00115 -0.00078
Ca3 -0.02736 0.04527 0.00199
Ca4 0.02734 -0.03997 -0.01213
Ca5 -0.02880 -0.01745 0.03444
Ca6 0.04029 0.01153 0.02410
Cu1 -0.06986 -0.00268 -0.01692
Ta1 0.22088 -0.02192 0.05478
Ta2 -0.19406 -0.07124 -0.01999
Ta3 -0.26380 0.01360 -0.00006
Ta4 0.20577 0.04180 -0.01902
Ta5 0.22024 0.10233 0.00422
Ta6 -0.21264 0.03431 -0.03617
Tl1 -0.01786 0.00906 0.00245
Tl2 0.01448 0.00886 0.00595

strain yy +1%
b1 5×4×4 0.13628390 179.08495937 179.22124327
b2 5×4×4 0.92617671 154.78926762 155.71544433
b3 5×4×4 0.94677641 196.24363672 197.19041313
stress 1.0042 2.7103 1.0204 -0.0177 0.0029 -0.0361
O1 0.02872 0.05822 0.06249
O2 0.00205 -0.24792 -0.05939
O3 0.02403 0.09422 -0.05133
O4 0.11267 0.21046 -0.04193
O5 -0.06164 -0.08619 0.00724
O6 -0.11106 0.15863 -0.03756
O7 0.02894 0.01156 -0.00074
O8 0.06137 -0.05862 -0.07482
O9 -0.08034 -0.09319 -0.07100
O10 -0.09621 -0.15876 0.04990
O11 -0.08641 0.10283 0.09519
O12 -0.03128 0.01573 -0.01556
O13 -0.03446 -0.00783 -0.00231
O14 0.02548 0.08274 -0.06776
O15 -0.01623 -0.07186 -0.02432
O16 -0.00761 -0.09184 0.08703
O17 0.02194 0.01204 -0.00162
O18 0.02394 0.06145 0.02122
O19 0.06597 0.05766 -0.03337
O20 -0.03812 -0.05392 -0.05707
O21 -0.00504 0.24576 0.05086
O22 0.11354 -0.16695 0.04754
O23 -0.02389 -0.12173 0.08679
O24 0.08663 0.03824 0.08069
Na1 0.01158 0.02937 -0.00808
K1 0.00646 0.02297 0.02059
K2 -0.01024 0.00511 -0.01448
Ca1 -0.00025 0.06964 0.06397
Ca2 0.01936 -0.07146 -0.06014
Ca3 -0.01302 0.02562 0.00821
Ca4 0.00480 -0.03441 -0.00825
Ca5 -0.02995 -0.05216 0.03920
Ca6 0.04378 0.05233 -0.00971
Cu1 0.00476 0.01919 -0.00046
Ta1 0.06060 -0.01542 0.14396
Ta2 0.10791 -0.01265 -0.02706
Ta3 -0.00080 0.10849 -0.02150
Ta4 -0.03343 -0.10238 -0.05061
Ta5 -0.11898 -0.01065 0.00125
Ta6 -0.05976 0.01475 -0.11975
Tl1 0.00202 -0.02336 -0.01614
Tl2 0.00219 -0.01573 0.00881

strain yy -1%
b1 5×4×4 0.13898179 179.08495937 179.22394116
b2 5×4×4 0.92257663 154.78926762 155.71184425
b3 5×4×4 0.94682554 196.24363672 197.19046226
stress -1.0864 -2.8887 -1.0728 0.0218 0.0014 0.0410
O1 -0.03312 -0.06014 -0.05924
O2 0.00155 0.26711 0.07266
O3 -0.02667 -0.10447 0.05864
O4 -0.12046 -0.21428 0.04629
O5 0.06401 0.09035 -0.00532
O6 0.11987 -0.16473 0.04299
O7 -0.03064 -0.01188 0.00090
O8 -0.06739 0.05674 0.07328
O9 0.08361 0.09505 0.07209
O10 0.10341 0.15726 -0.05541
O11 0.09010 -0.10095 -0.09820
O12 0.03420 -0.01634 0.01746
O13 0.03552 0.00981 0.00301
O14 -0.02611 -0.08627 0.07336
O15 0.01609 0.09184 0.02799
O16 0.01066 0.09464 -0.09440
O17 -0.02156 -0.01062 0.00279
O18 -0.02449 -0.08189 -0.02336
O19 -0.06710 -0.06033 0.03203
O20 0.04218 0.05627 0.05429
O21 0.00257 -0.26693 -0.06459
O22 -0.12181 0.17488 -0.05126
O23 0.02626 0.13275 -0.09767
O24 -0.08749 -0.03318 -0.08654
Na1 -0.01327 -0.03278 0.00904
K1 -0.00705 -0.02363 -0.02110
K2 0.01063 -0.00566 0.01334
Ca1 0.00068 -0.08003 -0.06835
Ca2 -0.02049 0.07987 0.06327
Ca3 0.01454 -0.02789 -0.00904
Ca4 -0.00614 0.03442 0.00944
Ca5 0.03259 0.05941 -0.04275
Ca6 -0.04809 -0.05798 0.01309
Cu1 -0.00242 -0.01821 0.00413
Ta1 -0.06878 0.02173 -0.15436
Ta2 -0.11243 0.01472 0.03194
Ta3 0.00467 -0.12408 0.02646
Ta4 0.02816 0.12077 0.04849
Ta5 0.12364 0.00674 -0.00488
Ta6 0.06496 -0.02246 0.13141
Tl1 -0.00302 0.02568 0.01603
Tl2 -0.00132 0.01469 -0.00800

strain zz +1%
b1 5×4×4 0.13771868 179.08495937 179.22267805
b2 5×4×4 0.92294604 154.78926762 155.71221366
b3 5×4×4 0.94674471 196.24363672 197.19038143
stress 1.0847 1.0117 2.9734 0.0027 0.0834 0.0257
O1 0.00405 0.02366 0.20408
O2 0.03514 -0.05713 -0.02129
O3 0.03496 0.08722 -0.15924
O4 0.06201 0.05910 -0.00595
O5 -0.12994 -0.03751 0.15256
O6 -0.04135 0.03589 0.06114
O7 0.12595 -0.04798 0.21978
O8 -0.02339 -0.00027 -0.12626
O9 -0.11478 -0.07154 -0.13740
O10 -0.05211 -0.05154 0.00604
O11 -0.06969 0.05326 0.04949
O12 -0.05613 0.05517 -0.10622
O13 -0.00231 0.05371 0.13784
O14 -0.04157 0.02472 0.02800
O15 -0.00468 -0.02840 -0.02398
O16 0.04132 -0.03832 0.02480
O17 -0.01640 -0.05973 -0.16460
O18 0.01074 0.02045 0.02223
O19 0.12158 0.03237 -0.18615
O20 0.00121 -0.02013 -0.22374
O21 -0.03182 0.05187 0.02343
O22 0.05475 -0.04447 -0.04872
O23 -0.03672 -0.08148 0.15746
O24 0.09139 0.03820 0.09890
Na1 -0.00451 -0.01060 -0.00729
K1 0.00644 -0.01687 -0.02754
K2 -0.00336 0.00876 0.01878
Ca1 -0.02045 -0.07716 -0.07195
Ca2 0.00207 0.07285 0.07257
Ca3 -0.02629 0.06493 -0.02216
Ca4 0.03262 -0.04679 0.01871
Ca5 -0.01171 0.02734 0.02078
Ca6 0.00725 -0.01302 0.07027
Cu1 -0.00635 0.00899 -0.05682
Ta1 -0.14679 0.04758 -0.01165
Ta2 -0.06246 -0.10754 0.03957
Ta3 0.08907 0.04258 0.08740
Ta4 -0.01425 -0.02098 -0.06539
Ta5 0.02412 0.10624 -0.02634
Ta6 0.17308 -0.05504 -0.01129
Tl1 0.00367 0.01345 -0.02677
Tl2 -0.00432 -0.04185 0.01690

strain zz -1%
b1 5×4×4 0.13754596 179.08495937 179.22250533
b2 5×4×4 0.92586205 154.78926762 155.71512967
b3 5×4×4 0.94682849 196.24363672 197.19046521
stress -1.1743 -1.0817 -3.1532 0.0002 -0.0909 -0.0306
O1 -0.00052 -0.02119 -0.23621
O2 -0.03968 0.05779 0.01621
O3 -0.03919 -0.09022 0.15868
O4 -0.06512 -0.05960 0.00201
O5 0.13879 0.04129 -0.16066
O6 0.04238 -0.03501 -0.07100
O7 -0.13444 0.05016 -0.22675
O8 0.02409 -0.00279 0.12120
O9 0.12143 0.07483 0.13859
O10 0.05599 0.05307 -0.00239
O11 0.07262 -0.05141 -0.04343
O12 0.05830 -0.06008 0.10650
O13 0.00128 -0.06060 -0.15665
O14 0.04654 -0.03006 -0.02796
O15 0.00320 0.02759 0.02111
O16 -0.04436 0.04262 -0.02674
O17 0.01951 0.07095 0.18982
O18 -0.00960 -0.01964 -0.02032
O19 -0.12772 -0.03619 0.19361
O20 -0.00559 0.01909 0.25784
O21 0.03530 -0.05386 -0.01900
O22 -0.05546 0.04543 0.05885
O23 0.04157 0.08474 -0.15803
O24 -0.09706 -0.03831 -0.09854
Na1 0.00382 0.01243 0.00761
K1 -0.00695 0.01752 0.02777
K2 0.00318 -0.00857 -0.01973
Ca1 0.02250 0.08100 0.07720
Ca2 -0.00199 -0.07762 -0.07999
Ca3 0.03001 -0.07362 0.02692
Ca4 -0.03678 0.05137 -0.02318
Ca5 0.01295 -0.02947 -0.02388
Ca6 -0.00867 0.01737 -0.07444
Cu1 0.01183 -0.00977 0.06597
Ta1 0.15314 -0.05100 0.01466
Ta2 0.07125 0.12074 -0.05382
Ta3 -0.09206 -0.04199 -0.09652
Ta4 0.00836 0.02057 0.07320
Ta5 -0.03211 -0.12245 0.03663
Ta6 -0.18152 0.05740 0.01298
Tl1 -0.00441 -0.01596 0.02965
Tl2 0.00522 0.04349 -0.01781

strain yz +2%
b1 5×4×4 0.13632754 179.08495937 179.22128691
b2 5×4×4 0.92508720 154.78926762 155.71435482
b3 5×4×4 0.94717159 196.24363672 197.19080831
stress -0.0553 -0.0751 -0.0650 1.8289 0.0709 -0.0148
O1 -0.03523 0.07856 0.11743
O2 -0.03306 -0.05170 -0.10141
O3 0.03433 -0.15963 0.12705
O4 -0.07072 -0.15438 0.04905
O5 0.06900 0.00752 -0.09839
O6 0.03111 -0.05393 0.08004
O7 -0.01277 -0.01571 -0.00674
O8 0.07177 -0.07297 -0.06325
O9 -0.07165 -0.13550 -0.10369
O10 0.07850 0.15683 -0.05763
O11 -0.08215 0.11696 0.12520
O12 -0.01270 -0.05014 0.03915
O13 -0.03150 0.01387 -0.00875
O14 -0.03672 -0.09604 0.11654
O15 0.05317 -0.13964 -0.01568
O16 0.01574 0.09854 -0.13298
O17 0.00512 -0.02322 -0.04712
O18 -0.06095 0.13710 0.01439
O19 -0.05817 -0.03228 0.09136
O20 0.02871 -0.08076 -0.12604
O21 0.02542 0.02705 0.09472
O22 -0.03350 0.06037 -0.10754
O23 -0.05547 0.19309 -0.13626
O24 0.09956 0.17770 0.02731
Na1 0.01771 -0.02122 -0.01529
K1 -0.01211 0.03793 -0.03662
K2 0.00976 -0.03666 0.02332
Ca1 0.01519 0.12139 -0.16573
Ca2 0.00333 -0.13677 0.16122
Ca3 -0.01327 0.04020 0.14587
Ca4 0.02525 -0.02660 -0.08719
Ca5 -0.03580 0.07630 0.03133
Ca6 -0.04539 -0.01080 -0.04797
Cu1 0.01801 -0.01439 0.06218
Ta1 0.14362 0.11728 0.07221
Ta2 -0.15959 -0.11578 -0.05912
Ta3 0.29433 -0.10383 -0.06627
Ta4 -0.22025 0.03458 0.10747
Ta5 0.14604 0.11266 0.10127
Ta6 -0.11380 -0.07276 -0.09449
Tl1 -0.00481 0.00167 0.04360
Tl2 0.01399 -0.00486 -0.05255

strain yz -2%
b1 5×4×4 0.13882731 179.08495937 179.22378667
b2 5×4×4 0.92380461 154.78926762 155.71307224
b3 5×4×4 0.94641426 196.24363672 197.19005098
stress -0.0193 0.0047 -0.0699 -1.8424 -0.0671 0.0106
O1 0.03185 -0.07704 -0.11711
O2 0.03382 0.06568 0.11451
O3 -0.03361 0.14310 -0.11494
O4 0.06660 0.15297 -0.05153
O5 -0.06378 -0.00457 0.09901
O6 -0.02810 0.05327 -0.08104
O7 0.01223 0.01019 0.01351
O8 -0.08157 0.07531 0.06015
O9 0.08155 0.13985 0.11446
O10 -0.07430 -0.15474 0.05918
O11 0.09046 -0.11899 -0.12855
O12 0.01570 0.04679 -0.03676
O13 0.03587 -0.01533 0.00267
O14 0.03399 0.08203 -0.10123
O15 -0.05391 0.14157 0.01568
O16 -0.01241 -0.08449 0.11404
O17 -0.00537 0.02889 0.05785
O18 0.06091 -0.13715 -0.01317
O19 0.05583 0.03252 -0.09195
O20 -0.02630 0.07975 0.12564
O21 -0.02503 -0.04151 -0.10833
O22 0.03185 -0.06158 0.10959
O23 0.05460 -0.17615 0.12197
O24 -0.10657 -0.17638 -0.04130
Na1 -0.01954 0.02502 0.02015
K1 0.01103 -0.03793 0.03771
K2 -0.00927 0.03599 -0.02425
Ca1 -0.01486 -0.11689 0.16451
Ca2 -0.00411 0.13114 -0.15713
Ca3 0.01578 -0.04650 -0.15048
Ca4 -0.02876 0.03087 0.09020
Ca5 0.03869 -0.08401 -0.03978
Ca6 0.04141 0.01105 0.04075
Cu1 -0.01315 0.01713 -0.05513
Ta1 -0.14809 -0.13636 -0.08848
Ta2 0.16114 0.12494 0.06982
Ta3 -0.29515 0.09075 0.05376
Ta4 0.21179 -0.02189 -0.09621
Ta5 -0.14568 -0.11901 -0.11374
Ta6 0.11444 0.08916 0.11470
Tl1 0.00189 -0.00244 -0.04099
Tl2 -0.01183 0.00500 0.05221

strain xz +2%
b1 5×4×4 0.13733570 179.08495937 179.22229507
b2 5×4×4 0.92210950 154.78926762 155.71137712
b3 5×4×4 0.94557611 196.24363672 197.18921282
stress 0.0453 -0.0354 0.0844 0.0709 2.1751 -0.0440
O1 0.06012 -0.00887 0.03409
O2 0.06950 -0.06404 0.07960
O3 -0.11930 0.02665 0.12509
O4 -0.11784 -0.06098 0.06415
O5 0.23723 0.07139 -0.24422
O6 -0.02348 0.00699 -0.07823
O7 0.29298 -0.05054 0.20832
O8 -0.21550 0.07119 -0.03468
O9 -0.20671 -0.08466 -0.22160
O10 0.12160 0.06567 -0.06161
O11 0.19368 -0.08159 -0.14809
O12 -0.12501 0.05134 -0.08386
O13 0.00892 -0.02659 -0.07964
O14 0.14261 -0.02242 -0.11866
O15 -0.07657 0.02801 -0.03699
O16 -0.09443 0.00802 0.09308
O17 0.02378 0.01236 0.01419
O18 0.08487 -0.02609 0.04509
O19 -0.25625 -0.06359 0.24077
O20 -0.07610 0.00121 -0.01460
O21 -0.03438 0.05742 -0.05924
O22 0.02294 -0.01636 0.09682
O23 0.10164 -0.05282 -0.15470
O24 0.13089 0.08763 0.18664
Na1 0.00038 0.01640 0.00038
K1 0.00766 -0.00958 0.00364
K2 0.02757 0.01086 0.00348
Ca1 -0.00269 0.02523 -0.04016
Ca2 -0.00205 -0.01274 -0.00971
Ca3 -0.00678 -0.00496 -0.04661
Ca4 0.02882 0.01393 0.04747
Ca5 -0.04506 -0.02705 -0.04500
Ca6 -0.03266 -0.01925 0.01192
Cu1 -0.00864 -0.03199 -0.03199
Ta1 -0.10940 0.15587 -0.23580
Ta2 0.02244 -0.13180 -0.12761
Ta3 -0.06120 0.20949 0.21182
Ta4 0.02886 -0.08422 0.06205
Ta5 -0.02443 0.10839 0.07095
Ta6 0.03527 -0.13964 0.28290
Tl1 -0.00453 0.01843 -0.00271
Tl2 0.00126 -0.02668 -0.00677

strain xz -2%
b1 5×4×4 0.13782277 179.08495937 179.22278214
b2 5×4×4 0.92668513 154.78926762 155.71595276
b3 5×4×4 0.94808991 196.24363672 197.19172662
stress -0.1980 -0.0386 -0.2642 -0.0672 -2.1916 0.0365
O1 -0.06251 0.00587 -0.03077
O2 -0.08329 0.06426 -0.09438
O3 0.10977 -0.02333 -0.12094
O4 0.11730 0.05949 -0.06507
O5 -0.20635 -0.06585 0.21904
O6 0.02672 -0.00877 0.08030
O7 -0.32113 0.06160 -0.24419
O8 0.21516 -0.06877 0.05825
O9 0.23065 0.09449 0.24083
O10 -0.11969 -0.06406 0.06202
O11 -0.17720 0.06918 0.13447
O12 0.14406 -0.06018 0.09951
O13 -0.00142 0.03815 0.08415
O14 -0.12862 0.02693 0.09188
O15 0.07383 -0.02887 0.03944
O16 0.08205 -0.01457 -0.07295
O17 -0.02898 -0.02202 -0.01919
O18 -0.08283 0.02605 -0.04769
O19 0.22907 0.05638 -0.21649
O20 0.07813 0.00366 0.01137
O21 0.04505 -0.05738 0.07187
O22 -0.02444 0.01968 -0.09713
O23 -0.09192 0.04829 0.15081
O24 -0.15222 -0.09344 -0.19260
Na1 0.00062 -0.01357 0.00063
K1 -0.00720 0.01246 0.00081
K2 -0.02787 -0.01219 -0.01029
Ca1 0.00581 -0.02221 0.04957
Ca2 0.00133 0.01034 -0.00024
Ca3 0.00570 0.00064 0.05078
Ca4 -0.02889 -0.01277 -0.05112
Ca5 0.04291 0.02446 0.04325
Ca6 0.03537 0.02073 -0.00951
Cu1 0.00730 0.03024 0.03779
Ta1 0.14467 -0.16579 0.25187
Ta2 -0.02247 0.13643 0.12610
Ta3 0.02684 -0.20815 -0.21458
Ta4 -0.00772 0.08915 -0.07171
Ta5 0.02484 -0.11522 -0.06725
Ta6 -0.07554 0.15142 -0.28731
Tl1 0.00426 -0.01657 0.00366
Tl2 -0.00112 0.02381 0.00497

strain xy +2%
b1 5×4×4 0.14691842 179.08495937 179.23187779
b2 5×4×4 0.92223410 154.78926762 155.71150172
b3 5×4×4 0.94499624 196.24363672 197.18863296
stress -0.1247 -0.1578 0.0190 -0.0108 -0.0366 2.0685
O1 0.10238 0.09991 0.02612
O2 -0.10590 0.05472 -0.05002
O3 0.00350 0.04803 0.02426
O4 0.30792 0.23074 -0.03091
O5 -0.08721 -0.12567 0.07121
O6 0.25741 -0.24591 0.03043
O7 -0.03086 0.05090 -0.03335
O8 -0.12408 0.09960 0.11663
O9 -0.17068 -0.13992 -0.09116
O10 -0.25512 -0.19587 0.04329
O11 0.24502 -0.13295 -0.11324
O12 0.02023 -0.06284 -0.00285
O13 -0.07416 -0.08367 -0.04021
O14 0.03547 0.00480 -0.00452
O15 0.11575 -0.05855 0.03349
O16 -0.04008 0.00851 0.01072
O17 0.09127 0.05831 -0.00518
O18 -0.11587 0.09297 -0.03754
O19 0.07647 0.11721 -0.05876
O20 -0.09930 -0.10633 -0.01406
O21 0.10198 -0.06603 0.05089
O22 -0.24022 0.24766 -0.03374
O23 0.03781 -0.07020 -0.07416
O24 0.10303 0.12852 0.05499
Na1 -0.01710 0.01518 0.01099
K1 -0.00969 0.00011 -0.01249
K2 0.01326 -0.01107 0.00867
Ca1 -0.02217 0.00007 0.00001
Ca2 -0.01066 0.04123 0.00342
Ca3 -0.06039 -0.03186 0.00224
Ca4 0.05351 0.01382 0.00324
Ca5 0.02805 -0.03606 -0.02103
Ca6 -0.01102 0.07371 -0.02067
Cu1 0.03341 -0.02735 0.00008
Ta1 0.08751 0.09532 0.11584
Ta2 0.13103 0.19969 -0.16421
Ta3 -0.05203 -0.02579 0.29354
Ta4 -0.01796 0.06900 -0.09528
Ta5 -0.17499 -0.25793 0.11511
Ta6 -0.08768 -0.07745 -0.12656
Tl1 -0.01307 -0.00433 -0.03953
Tl2 -0.02474 0.00977 0.05429

strain xy -2%
b1 5×4×4 0.12837531 179.08495937 179.21333468
b2 5×4×4 0.92636692 154.78926762 155.71563454
b3 5×4×4 0.94853021 196.24363672 197.19216692
stress -0.0239 -0.0035 -0.0934 0.0146 0.0441 -2.0624
O1 -0.11539 -0.11035 -0.02177
O2 0.10403 -0.05198 0.04910
O3 -0.01008 -0.03475 -0.02247
O4 -0.33788 -0.26645 0.04030
O5 0.09307 0.12648 -0.07445
O6 -0.22780 0.22300 -0.01981
O7 0.03138 -0.05186 0.03215
O8 0.10846 -0.09488 -0.11284
O9 0.18229 0.14624 0.09804
O10 0.28239 0.22832 -0.05431
O11 -0.23242 0.12425 0.09859
O12 -0.01971 0.06133 0.00408
O13 0.07876 0.08981 0.04584
O14 -0.03748 -0.00978 0.00262
O15 -0.10404 0.03264 -0.02948
O16 0.04333 -0.00592 -0.00899
O17 -0.09395 -0.06324 0.00165
O18 0.10288 -0.06639 0.03252
O19 -0.08058 -0.11906 0.06167
O20 0.11254 0.11731 0.01116
O21 -0.09857 0.06291 -0.04955
O22 0.21170 -0.22426 0.02605
O23 -0.02593 0.06013 0.06673
O24 -0.11796 -0.13663 -0.06342
Na1 0.01789 -0.01335 -0.00955
K1 0.00979 -0.00093 0.00673
K2 -0.01325 0.01266 -0.00436
Ca1 0.02355 -0.00281 -0.00948
Ca2 0.00801 -0.03657 0.00547
Ca3 0.05945 0.03272 0.00000
Ca4 -0.05190 -0.01807 -0.00643
Ca5 -0.02953 0.03430 0.01807
Ca6 0.01054 -0.07677 0.02332
Cu1 -0.03024 0.02336 0.00393
Ta1 -0.08277 -0.09542 -0.11775
Ta2 -0.16359 -0.21698 0.16526
Ta3 0.03790 0.02265 -0.28831
Ta4 0.02736 -0.05214 0.09759
Ta5 0.21242 0.27517 -0.11424
Ta6 0.07854 0.07648 0.12931
Tl1 0.01362 0.00326 0.04042
Tl2 0.02317 -0.00441 -0.05338
```

A change of one cycle is a polarisation of one electron's charge times that vector over the volume. For the strain xy the phases change by 0.01854, -0.00413, -0.00353 over 4%. Multiplying by the unstrained vectors, dividing by 564.15 Å³ and by the strain, and taking 1 e/Å² as 16.022 C/m² gives 0.089, -0.017, -0.021 C/m² along x, y and z. Here and below a 3×6 matrix has the polarisation along x, y and z as rows and the strains xx, yy, zz, yz, xz and xy as columns. With the atoms held, and averaged over the symmetry, the piezoelectric tensor e in C/m² is:

```
-0.014  -0.026   0.002  -0.012  -0.002   0.089
 0.049   0.050  -0.040   0.006  -0.023  -0.017
 0.024  -0.001  -0.001   0.005  -0.015  -0.021
```

Real atoms don't stay put. The strain's forces on them, Λ, shift them by Φ⁻¹Λ, where Φ is the force constants, and the Born charges turn those shifts into a polarisation. The shifts, in Å for a strain of 1, are the following for one atom of each site, along x, y and z:

| Site | xx | yy | zz | yz | xz | xy |
| --- | --- | --- | --- | --- | --- | --- |
| O1 | 0.02 0.13 0.02 | -0.10 0.53 -0.03 | -0.15 -0.47 0.88 | -0.24 0.29 0.34 | 0.20 -0.14 0.22 | 0.17 0.47 0.24 |
| O2 | 0.57 -0.24 0.20 | -0.32 -1.29 -0.29 | 0.21 -0.22 0.11 | 0.25 0.32 -0.72 | 0.17 -0.32 0.73 | -0.16 0.41 0.05 |
| O3 | 0.19 0.18 0.08 | 0.41 0.86 0.62 | -0.28 0.34 -0.65 | 0.20 -0.45 0.04 | -0.25 0.07 0.59 | 0.18 0.16 -0.07 |
| O4 | 0.40 0.19 -0.63 | -0.35 1.62 -0.11 | -0.17 1.07 0.05 | 0.15 -0.52 1.40 | -0.68 0.14 1.07 | 0.86 0.45 -0.45 |
| O5 | -1.14 0.07 0.29 | -0.49 -1.71 -0.95 | -0.46 -0.55 -0.64 | 0.01 0.07 -0.59 | 0.41 -0.02 -0.65 | -0.25 -1.33 -0.21 |
| O6 | -1.26 0.24 -0.02 | -0.42 0.34 0.09 | -0.57 -0.73 0.96 | -0.02 0.32 0.24 | 0.37 -0.21 -0.76 | 0.79 -0.91 0.00 |
| O7 | 0.51 1.04 0.47 | 0.17 -0.78 0.08 | -0.33 0.51 2.29 | -0.06 0.10 0.31 | 1.02 1.19 1.12 | 0.65 1.24 -0.03 |
| O8 | 0.67 1.14 -0.91 | -0.08 -1.10 -1.11 | -0.27 1.74 -2.24 | -0.25 -0.87 0.10 | -0.97 0.66 -0.32 | 0.05 1.12 0.14 |
| O9 | -1.26 -1.23 0.34 | -0.24 0.55 0.48 | -0.34 -0.06 -0.50 | 0.15 -0.66 -0.17 | -0.30 1.25 -1.66 | -0.26 -0.45 0.00 |
| O10 | -0.87 0.14 1.06 | 0.12 -1.41 0.24 | -0.20 -1.24 -0.48 | -0.25 0.57 -0.93 | 1.04 -0.46 -1.33 | -0.42 -0.64 0.03 |
| O11 | -0.87 0.84 -0.72 | 0.15 1.89 0.70 | -0.04 0.28 0.59 | 0.11 0.88 -0.03 | 0.31 -0.02 -0.51 | 1.15 -1.30 0.81 |
| O12 | -0.28 -0.04 0.16 | -0.21 1.40 -0.14 | 1.36 0.81 -2.23 | -0.29 -0.92 -0.13 | -0.38 0.03 -0.07 | -0.28 -0.76 -0.14 |
| O13 | -1.18 0.35 0.42 | -0.60 0.67 -0.25 | -0.96 -0.66 1.64 | -0.51 0.09 0.16 | -0.10 -0.30 -0.22 | 0.02 -1.04 0.26 |
| O14 | -0.83 0.00 -0.11 | 0.17 0.65 0.07 | -0.71 0.72 0.60 | -0.08 -0.64 -0.08 | 1.05 0.12 0.01 | 0.64 -0.17 0.25 |
| O15 | -0.74 -0.26 -0.16 | -0.41 -0.46 -1.83 | -0.05 -0.05 -0.46 | 0.32 -0.33 -0.15 | -0.50 -0.14 -0.37 | 0.71 -0.08 -0.02 |
| O16 | 1.31 -0.51 0.33 | 0.16 -0.70 0.25 | 1.66 -0.99 0.28 | -0.28 1.11 0.03 | -0.55 0.50 0.62 | -0.20 0.36 0.08 |
| O17 | 0.22 0.02 -0.25 | 0.31 0.00 0.03 | -0.11 0.54 -1.35 | 0.22 0.46 -0.51 | 0.23 0.07 -0.02 | 0.75 0.14 -0.09 |
| O18 | 0.31 0.14 0.38 | 0.35 0.32 1.43 | 0.02 -0.11 0.10 | -0.35 0.36 0.53 | 1.11 0.24 0.33 | -0.14 0.12 -0.66 |
| O19 | 1.04 -0.15 -0.32 | 0.35 0.77 0.62 | 0.25 -0.12 0.10 | 0.08 0.16 0.82 | -0.26 -0.58 0.65 | 0.39 0.83 -0.21 |
| O20 | -0.62 -0.24 -0.01 | -0.09 -0.69 -0.13 | -0.13 0.54 -0.90 | 0.26 -0.52 -0.37 | -0.11 -0.17 -0.54 | 0.05 -0.36 -0.24 |
| O21 | -0.28 0.15 0.20 | 0.05 0.86 0.51 | -0.18 -0.09 0.50 | -0.24 -0.18 0.66 | 0.33 0.12 0.15 | 0.15 -0.58 0.01 |
| O22 | 0.92 -0.10 0.03 | 0.34 -0.49 -0.29 | 0.41 0.66 -1.43 | -0.08 -0.41 -0.55 | -0.10 -0.04 0.74 | -0.37 0.98 0.57 |
| O23 | -0.73 -0.24 0.30 | -0.28 -0.78 -0.07 | 0.26 -0.42 1.38 | -0.21 0.71 -0.16 | -0.31 -0.01 -0.74 | 0.00 -0.64 -0.23 |
| O24 | 1.09 0.13 0.11 | 0.88 -0.96 -0.25 | 0.30 -0.20 1.13 | 0.00 0.69 -0.10 | 0.16 -0.21 1.00 | 0.05 1.24 0.17 |
| Na1 | 0.35 -0.35 0.09 | -0.07 1.56 -0.90 | 0.68 1.10 -1.49 | 0.20 -0.32 0.31 | -0.08 0.29 -0.22 | -0.52 0.30 0.02 |
| K1 | -0.43 0.00 -0.12 | -0.16 -0.02 1.00 | -0.28 -0.49 -0.38 | -0.02 0.57 -0.52 | 0.04 -0.33 -0.23 | -0.03 -0.09 -0.24 |
| K2 | -0.02 0.09 0.35 | 0.10 0.49 0.19 | 0.15 0.24 1.23 | 0.04 -0.53 0.06 | 0.36 -0.09 0.48 | 0.16 0.01 0.11 |
| Ca1 | -0.61 -0.05 0.18 | -0.29 0.40 1.39 | -0.70 -0.94 -0.79 | 0.37 1.17 -0.99 | 0.04 -0.24 0.02 | -0.09 -0.04 0.06 |
| Ca2 | 0.39 -0.03 0.01 | 0.52 -1.00 -1.16 | 0.25 0.89 1.46 | 0.00 -1.37 0.65 | 0.13 -0.16 0.05 | 0.03 0.21 0.06 |
| Ca3 | -0.31 -1.29 -0.15 | -0.60 1.93 0.91 | -0.49 1.63 0.31 | 0.21 0.29 0.60 | -0.43 -0.07 -0.54 | -0.18 -0.03 0.17 |
| Ca4 | -0.25 0.98 0.27 | 0.37 -1.58 -0.93 | 0.30 -1.12 -0.55 | -0.22 -0.06 -0.53 | 0.95 0.24 0.47 | 0.58 0.06 0.44 |
| Ca5 | -0.25 0.83 -0.97 | -0.10 -1.78 0.65 | -0.66 -1.31 0.84 | -0.19 0.55 0.02 | 0.10 -0.81 0.28 | 0.81 -0.58 -0.37 |
| Ca6 | -0.34 -0.35 -0.80 | 0.60 0.50 1.05 | 0.10 -0.15 2.04 | 0.10 -0.07 -0.02 | -0.16 -0.54 -0.20 | 0.28 0.96 -0.33 |
| Cu1 | 1.42 0.75 -0.89 | 0.11 0.98 -0.70 | 1.11 0.96 -2.91 | -0.43 -0.73 0.23 | -0.79 -0.06 -0.15 | -0.07 0.30 0.04 |
| Ta1 | -0.04 0.31 -0.13 | 0.16 -0.53 0.29 | -0.24 -0.47 0.79 | -0.06 0.38 0.57 | 0.23 0.23 0.31 | 0.51 0.37 0.07 |
| Ta2 | -0.29 0.37 0.52 | -0.10 -0.60 -0.51 | -0.44 -0.77 0.51 | -0.33 0.35 -0.29 | 0.63 -0.35 -0.68 | 0.45 -0.30 -0.17 |
| Ta3 | -0.23 -0.31 -0.35 | 0.12 0.80 0.88 | 0.00 -0.47 0.63 | 0.12 -0.06 0.10 | 0.01 0.44 -0.19 | 0.27 -0.60 0.32 |
| Ta4 | -0.04 -0.26 0.53 | 0.04 -0.83 -0.79 | 0.34 0.24 -0.08 | -0.27 0.23 -0.26 | -0.34 -0.16 0.43 | 0.28 0.36 -0.09 |
| Ta5 | -0.21 -0.28 -0.34 | -0.06 0.63 0.30 | -0.15 0.83 -0.25 | 0.21 -0.46 0.22 | -0.25 0.04 0.40 | 0.09 0.17 0.17 |
| Ta6 | 0.05 -0.44 0.33 | -0.43 0.25 -0.58 | 0.61 0.44 -0.72 | 0.02 -0.26 -0.42 | 0.19 -0.19 0.36 | -0.22 -0.43 -0.31 |
| Tl1 | 2.84 0.06 -0.16 | 0.22 -0.88 -0.95 | 0.30 1.34 -1.32 | 0.55 -0.01 1.24 | -1.42 -0.84 -0.43 | -3.51 0.26 0.06 |
| Tl2 | 0.80 -1.78 0.37 | -0.28 -0.44 0.19 | -0.39 -3.23 0.94 | 0.83 -0.30 -1.12 | -1.12 0.82 -0.23 | -3.36 -0.16 -0.29 |

They add this to e, in C/m²:

```
 0.106  -0.065   0.098   0.075  -0.117  -0.164
-0.288  -0.100  -0.141  -0.049  -0.151   0.039
-0.092  -0.051   0.172  -0.035   0.062   0.004
```

So the whole tensor is:

```
 0.092  -0.091   0.100   0.063  -0.119  -0.075
-0.239  -0.050  -0.181  -0.043  -0.174   0.022
-0.068  -0.052   0.171  -0.030   0.047  -0.018
```

Its largest entry has a size of 0.24 ± 0.01 C/m². Worked out again, it changes by 0.001 with every frequency raised by 0.05%, as the tests moved the first frozen mode, with its noise added in quadrature.

The same shifts lower the elastic constants by ΛᵀΦ⁻¹Λ/V, from a mean of 299.4 GPa for C₁₁, C₂₂ and C₃₃ with the atoms held to 190.2. At zero field, in GPa, they are:

```
208.6   67.1   69.5    2.4   10.2   -2.9
 67.1  177.8   73.3    1.7   -1.7   -3.5
 69.5   73.3  184.0    2.9    8.8   -1.0
  2.4    1.7    2.9   50.7    2.2   -1.0
 10.2   -1.7    8.8    2.2   58.1   -2.8
 -2.9   -3.5   -1.0   -1.0   -2.8   50.8
```

The response to a stress is d = e C⁻¹, in pC/N:

```
 0.61  -1.17   0.87   1.28  -2.44  -1.62
-0.89   0.30  -0.62  -0.66  -2.70   0.23
-0.62  -0.62   1.39  -0.66   0.69  -0.37
```

Over all directions, the largest longitudinal coefficient, the charge on two faces for a force across them, is 1.9 ± 0.1 pC/N, along (0.85, -0.23, -0.47). Worked out again, it changes by 0.03 with every frequency raised by 0.05%, as the tests moved the first frozen mode, with its noise added in quadrature. The strained cells' mesh, cutoff and step weren't tested, and aren't in these error bars. In Kelvin's form, which doubles the shear constants, the lowest eigenvalue of the elastic constants is 95.3 GPa.

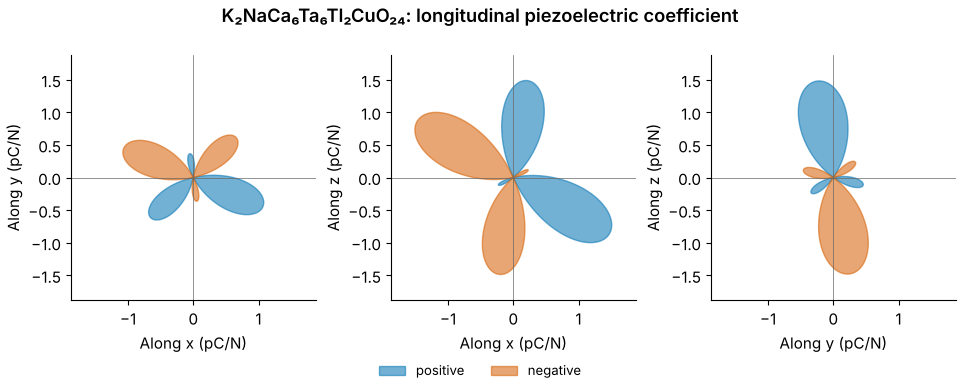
The longitudinal piezoelectric coefficient of polymorph S98 of K2NaCa6Ta6Tl2CuO24 in the three Cartesian planes. The distance from the centre is its size along that direction, and the colour its sign. A plane that looks empty has almost none.

## Polarisation

The point group 1 is polar. A polarisation has a meaning only against a non-polar reference, and no centrosymmetric arrangement was found in this cell, so none is given.

## Second harmonics

Third-order perturbation theory in r²SCAN gives the electrons' static second-order susceptibility, half of which is the second-harmonic tensor. In pm/V, with the harmonic's polarisation as rows and the pump's pairs xx, yy, zz, yz, xz and xy as columns, it returned the susceptibility:

```
 55.5369    2.7228    0.7638    0.7183   -2.3572  -24.5212
-24.5212   -0.4130    1.0132   -0.0359    0.7183    2.7228
 -2.3572   -0.0359    1.3951    1.0132    0.7638    0.7183
```

Halved and averaged over the symmetry, that is:

```
 27.768    1.361    0.382    0.359   -1.179  -12.261
-12.261   -0.207    0.507   -0.018    0.359    1.361
 -1.179   -0.018    0.698    0.507    0.382    0.359
```

The largest static second-harmonic coefficient is d₁₁ = 27.768 ± 0.003 pm/V, and the root mean square for a powder is 14.5. That error bar is the program's own estimate, and leaves out the cutoff and the relaxation's tolerance, which can matter more. These are the limits at long wavelength. The indices' dispersion, which decides whether the phases can be matched, isn't included.

The error bars are numerical, and rounded up. They leave out the functional's own error, which is usually the larger, and all effects of temperature.

These are this log's own runs. The modes and the unstrained crystal's tensors are from those of the earlier logs, whose wall times name their builds.

```
Our DFT code, r²SCAN+rVV10, the stress and forces of a strained cell: 42 atoms (P1 at rest), 5×4×4 k-points, 500 eV, 25 s (median of 12 runs) on one NVIDIA H100 GPU
```

## Limits

All values are at 0 K, for a single domain.
